# Thermoelectric transport: Ti2Sn3S7O28, polymorph F1

The bands are VASP's, in r²SCAN, with a Hubbard U where the polymorph has one.

The nominal charges in Ti2Sn3S7O28 are Ti +4, Sn +2, S +6 and O -2.

## Thermoelectric transport in Ti2Sn3S7O28 (F1)

The values are those of one ordering, F1-1, which stands for 59% of the polymorph at 300 K. The other orderings are left out, and so is the scattering by disorder. The bands, and any rates of scattering, are those of the calculation of the carriers.

### From the bands alone

The Seebeck coefficient S is the mean entropy that a carrier takes with it, over its charge. It depends on how the time between collisions changes with energy, and not on its size, so with few carriers, all of one kind, the bands nearly settle it. Rigid bands are filled to each doping. Two simple models show how much it hangs on the scattering: one time for all carriers, and a rate in proportion to the density of states, as sound waves give. σ/τ is the conductivity for each second of that one time. A mean S is tr(σS)/tr σ, in which each direction counts by its conductivity, so off-diagonal terms can put it outside the three entries shown. The second model's rate can turn the sign of S, which is that model's doing and no prediction. Where heat excites about as many carriers as the doping gives, electrons and holes cancel in S, which then hangs on the gap and on the ratio of their times.

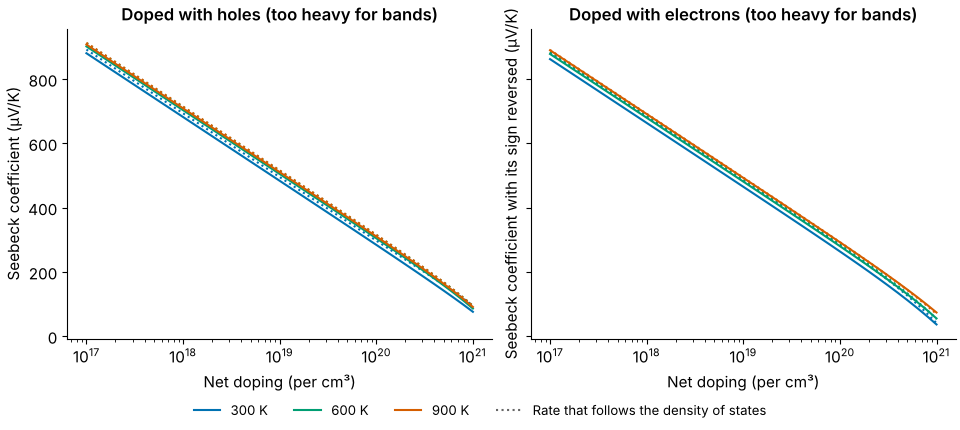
The Seebeck coefficient of Ti2Sn3S7O28 (F1) from its bands alone, for grains side by side. Solid lines give every carrier the same time between collisions, and dotted ones a rate of scattering in proportion to the density of states. Where the carriers are too heavy for bands, the values are only formal.

With holes, which are too heavy for band transport, so that these are formal values, BoltzTraP2's sums give the following, with S in μV/K:

| T (K) | Net doping per cm³ | Fermi level into the band (eV) | S xx | S yy | S zz | Mean S | Mean S in the second model | σ/τ (S/(m s)) |
| --- | --- | --- | --- | --- | --- | --- | --- | --- |
| 300 | 10¹⁷ | −0.223 | +902 | +841 | +878 | +881 | +892 | 2.39×10¹⁴ |
| 300 | 3×10¹⁷ | −0.195 | +807 | +746 | +783 | +786 | +797 | 7.18×10¹⁴ |
| 300 | 10¹⁸ | −0.164 | +703 | +643 | +680 | +682 | +694 | 2.39×10¹⁵ |
| 300 | 3×10¹⁸ | −0.135 | +609 | +548 | +585 | +588 | +599 | 7.17×10¹⁵ |
| 300 | 10¹⁹ | −0.104 | +505 | +444 | +482 | +484 | +495 | 2.39×10¹⁶ |
| 300 | 3×10¹⁹ | −0.075 | +410 | +349 | +387 | +389 | +401 | 7.13×10¹⁶ |
| 300 | 10²⁰ | −0.042 | +305 | +243 | +285 | +284 | +298 | 2.34×10¹⁷ |
| 300 | 3×10²⁰ | −0.009 | +207 | +143 | +195 | +188 | +204 | 6.67×10¹⁷ |
| 300 | 10²¹ | +0.041 | +89 | +25 | +115 | +76 | +95 | 1.84×10¹⁸ |
| 600 | 10¹⁷ | −0.479 | +912 | +872 | +939 | +902 | +912 | 1.67×10¹⁴ |
| 600 | 3×10¹⁷ | −0.422 | +817 | +777 | +844 | +807 | +817 | 5.02×10¹⁴ |
| 600 | 10¹⁸ | −0.360 | +713 | +673 | +740 | +703 | +713 | 1.67×10¹⁵ |
| 600 | 3×10¹⁸ | −0.303 | +619 | +579 | +645 | +609 | +619 | 5.02×10¹⁵ |
| 600 | 10¹⁹ | −0.241 | +515 | +475 | +542 | +505 | +515 | 1.67×10¹⁶ |
| 600 | 3×10¹⁹ | −0.184 | +420 | +380 | +447 | +410 | +420 | 4.99×10¹⁶ |
| 600 | 10²⁰ | −0.119 | +314 | +275 | +343 | +305 | +315 | 1.64×10¹⁷ |
| 600 | 3×10²⁰ | −0.057 | +215 | +176 | +249 | +206 | +216 | 4.70×10¹⁷ |
| 600 | 10²¹ | +0.027 | +93 | +59 | +141 | +86 | +94 | 1.30×10¹⁸ |
| 900 | 10¹⁷ | −0.744 | +912 | +895 | +947 | +908 | +913 | 1.25×10¹⁴ |
| 900 | 3×10¹⁷ | −0.658 | +817 | +801 | +852 | +813 | +819 | 3.75×10¹⁴ |
| 900 | 10¹⁸ | −0.565 | +714 | +697 | +748 | +709 | +715 | 1.25×10¹⁵ |
| 900 | 3×10¹⁸ | −0.480 | +619 | +602 | +654 | +614 | +620 | 3.75×10¹⁵ |
| 900 | 10¹⁹ | −0.386 | +515 | +498 | +550 | +511 | +516 | 1.25×10¹⁶ |
| 900 | 3×10¹⁹ | −0.300 | +420 | +403 | +455 | +416 | +421 | 3.72×10¹⁶ |
| 900 | 10²⁰ | −0.205 | +314 | +299 | +350 | +310 | +316 | 1.22×10¹⁷ |
| 900 | 3×10²⁰ | −0.113 | +215 | +202 | +253 | +211 | +217 | 3.49×10¹⁷ |
| 900 | 10²¹ | +0.005 | +92 | +92 | +138 | +91 | +94 | 9.52×10¹⁷ |

With four different tenths of the k-points left out of the fit, the mean S at 300 K and 10¹⁹ holes per cm³ is +483.7, +483.7, +483.8 and +483.7.

With electrons, which are too heavy for band transport, so that these are formal values, BoltzTraP2's sums give the following, with S in μV/K:

| T (K) | Net doping per cm³ | Fermi level into the band (eV) | S xx | S yy | S zz | Mean S | Mean S in the second model | σ/τ (S/(m s)) |
| --- | --- | --- | --- | --- | --- | --- | --- | --- |
| 300 | 10¹⁷ | −0.224 | −862 | −901 | −833 | −862 | −882 | 3.99×10¹⁴ |
| 300 | 3×10¹⁷ | −0.196 | −767 | −806 | −739 | −768 | −787 | 1.20×10¹⁵ |
| 300 | 10¹⁸ | −0.165 | −664 | −702 | −635 | −664 | −684 | 3.99×10¹⁵ |
| 300 | 3×10¹⁸ | −0.136 | −569 | −608 | −540 | −569 | −589 | 1.20×10¹⁶ |
| 300 | 10¹⁹ | −0.105 | −465 | −504 | −437 | −465 | −485 | 3.99×10¹⁶ |
| 300 | 3×10¹⁹ | −0.076 | −370 | −409 | −342 | −370 | −389 | 1.19×10¹⁷ |
| 300 | 10²⁰ | −0.043 | −263 | −306 | −240 | −264 | −283 | 3.93×10¹⁷ |
| 300 | 3×10²⁰ | −0.007 | −162 | −212 | −151 | −163 | −180 | 1.13×10¹⁸ |
| 300 | 10²¹ | +0.056 | −35 | −122 | −123 | −37 | −41 | 2.92×10¹⁸ |
| 600 | 10¹⁷ | −0.473 | −878 | −945 | −1298 | −878 | −885 | 2.84×10¹⁴ |
| 600 | 3×10¹⁷ | −0.416 | −783 | −850 | −1203 | −784 | −790 | 8.51×10¹⁴ |
| 600 | 10¹⁸ | −0.354 | −679 | −746 | −1099 | −680 | −686 | 2.84×10¹⁵ |
| 600 | 3×10¹⁸ | −0.297 | −584 | −651 | −1005 | −585 | −591 | 8.51×10¹⁵ |
| 600 | 10¹⁹ | −0.235 | −480 | −548 | −901 | −481 | −487 | 2.83×10¹⁶ |
| 600 | 3×10¹⁹ | −0.177 | −385 | −453 | −808 | −386 | −392 | 8.45×10¹⁶ |
| 600 | 10²⁰ | −0.113 | −280 | −348 | −707 | −280 | −286 | 2.76×10¹⁷ |
| 600 | 3×10²⁰ | −0.049 | −179 | −251 | −618 | −180 | −184 | 7.79×10¹⁷ |
| 600 | 10²¹ | +0.042 | −54 | −135 | −511 | −55 | −54 | 1.94×10¹⁸ |
| 900 | 10¹⁷ | −0.735 | −889 | −945 | −1230 | −890 | −891 | 2.00×10¹⁴ |
| 900 | 3×10¹⁷ | −0.650 | −794 | −850 | −1135 | −795 | −796 | 6.00×10¹⁴ |
| 900 | 10¹⁸ | −0.556 | −691 | −746 | −1031 | −691 | −692 | 2.00×10¹⁵ |
| 900 | 3×10¹⁸ | −0.471 | −596 | −652 | −936 | −597 | −598 | 6.00×10¹⁵ |
| 900 | 10¹⁹ | −0.378 | −492 | −548 | −833 | −493 | −494 | 1.99×10¹⁶ |
| 900 | 3×10¹⁹ | −0.292 | −397 | −453 | −737 | −398 | −398 | 5.95×10¹⁶ |
| 900 | 10²⁰ | −0.196 | −291 | −348 | −631 | −292 | −293 | 1.94×10¹⁷ |
| 900 | 3×10²⁰ | −0.103 | −192 | −249 | −530 | −193 | −193 | 5.43×10¹⁷ |
| 900 | 10²¹ | +0.017 | −72 | −130 | −401 | −74 | −69 | 1.36×10¹⁸ |

With four different tenths of the k-points left out of the fit, the mean S at 300 K and 10¹⁹ electrons per cm³ is −465.1, −465.2, −465.1 and −465.1.

### Limits

The error bar on a Seebeck coefficient from the bands alone is its largest change when a tenth of the k-points is left out of the fit. That covers the sampling alone, and not the functional or the model. No power factor is given for holes. The holes' conductivity mass is over 3 electron masses, so they would go only about an atomic spacing between collisions, and band transport doesn't describe them. No power factor is given for electrons. The electrons' conductivity mass is over 3 electron masses, so they would go only about an atomic spacing between collisions, and band transport doesn't describe them. The holes are so heavy that they may hop, and the Seebeck coefficient of a band then doesn't apply. The electrons are so heavy that they may hop, and the Seebeck coefficient of a band then doesn't apply. The bands are taken as rigid, and as they are at 0 K. Whether the crystal can be doped so far, or survives these temperatures, isn't decided here.
